# The orderings of BaSr2Br3Cl3 on framework F2

The nominal charges in BaSr2Br3Cl3 are Ba +2, Sr +2, Br -1 and Cl -1. This lists ways in which its elements can be arranged on one framework, each relaxed, atoms and cell together. These energies come from a learned interatomic potential, not from DFT, and are for static structures at zero pressure.

Framework F2 was taken from state S80. In its cell of 36 atoms, Cl and Br share sites and Sr and Ba share sites, which gives 1338557220 arrangements. With the shared sites taken as alike it has space group P21/m, and 8 symmetry operations map the cell on itself. 1492 distinct ones were relaxed. A lattice cluster expansion proposed most of them, by importance sampling, but every energy is the potential's own. In 119 the atoms left the framework as they relaxed.

The mean cell, in Å and degrees: a 9.229, b 9.195, c 14.765, α 81.6, β 71.8, γ 59.9
Every site is shared.
The shared sites:
1 0.824 0.145 0.458
2 0.674 0.853 0.542
3 0.709 0.628 0.209
4 0.072 0.015 0.092
5 0.791 0.373 0.793
6 0.430 0.985 0.905
7 0.760 0.025 0.712
8 0.555 0.529 0.617
9 0.745 0.976 0.286
10 0.940 0.474 0.387
11 0.341 0.641 0.920
12 0.158 0.361 0.077
13 0.963 0.236 0.588
14 0.538 0.759 0.413
15 0.956 0.758 0.081
16 0.544 0.246 0.918
17 0.867 0.259 0.254
18 0.636 0.736 0.744
19 0.320 0.152 0.454
20 0.184 0.846 0.543
21 0.204 0.629 0.210
22 0.573 0.012 0.091
23 0.294 0.372 0.790
24 0.926 0.990 0.909
25 0.251 0.031 0.711
26 0.047 0.530 0.617
27 0.246 0.969 0.288
28 0.449 0.473 0.385
29 0.848 0.640 0.920
30 0.653 0.360 0.079
31 0.461 0.240 0.586
32 0.039 0.756 0.417
33 0.456 0.755 0.083
34 0.042 0.246 0.918
35 0.373 0.261 0.249
36 0.131 0.742 0.750

Each line gives the elements on the shared sites in that order, the space group before relaxing if it isn't P1, the number of arrangements that symmetry makes the same as this one, the relaxed volume in Å³/atom, and the energy in meV per atom above the lowest state of BaSr2Br3Cl3 that the search found. These are the 100 lowest of the 1492, in no order.

Cl Cl Cl Cl Cl Cl Br Br Br Br Br Br Ba Sr Sr Sr Sr Ba Cl Cl Cl Cl Cl Cl Br Br Br Br Br Br Ba Sr Sr Ba Sr Sr, ×8, 27.97, +8.7
Cl Cl Cl Cl Cl Cl Br Br Br Br Br Br Ba Ba Sr Sr Sr Sr Cl Cl Cl Cl Cl Cl Br Br Br Br Br Br Sr Ba Ba Sr Sr Sr, Cm, ×4, 27.95, +8.6
Cl Cl Cl Cl Cl Cl Br Br Br Br Br Br Sr Ba Sr Sr Sr Ba Cl Cl Cl Cl Br Cl Cl Br Br Br Br Br Ba Sr Sr Sr Ba Sr, ×8, 28.01, +12.6
Cl Cl Cl Cl Cl Cl Br Br Br Br Br Br Ba Sr Sr Sr Sr Ba Cl Cl Cl Cl Cl Cl Br Br Br Br Br Br Sr Sr Ba Sr Sr Ba, Cm, ×4, 27.96, +7.8
Cl Cl Cl Cl Cl Cl Br Br Br Br Br Br Sr Sr Sr Ba Sr Sr Cl Cl Cl Cl Cl Cl Br Br Br Br Br Br Ba Sr Ba Sr Sr Ba, ×8, 28.00, +10.2
Cl Cl Br Cl Cl Cl Br Cl Br Br Br Br Sr Sr Sr Sr Ba Ba Cl Cl Cl Cl Cl Cl Br Br Br Br Br Br Sr Sr Sr Sr Ba Ba, Cm, ×4, 27.96, +11.3
Cl Cl Cl Cl Cl Cl Br Br Br Br Cl Br Sr Sr Sr Sr Ba Ba Cl Cl Br Cl Cl Cl Br Br Br Br Br Br Sr Sr Sr Sr Ba Ba, Cm, ×4, 27.96, +11.3
Cl Cl Cl Cl Cl Cl Br Br Br Br Br Br Sr Ba Ba Sr Sr Ba Cl Cl Cl Cl Cl Cl Br Br Br Br Br Br Ba Sr Sr Sr Sr Sr, ×8, 27.97, +8.9
Cl Cl Cl Cl Cl Cl Cl Br Br Br Br Br Sr Ba Sr Sr Ba Ba Cl Cl Cl Cl Br Cl Br Br Br Br Br Br Sr Sr Sr Sr Ba Sr, ×8, 28.00, +10.4
Cl Cl Cl Cl Cl Cl Br Br Br Br Br Br Ba Sr Sr Sr Ba Sr Cl Cl Cl Cl Cl Cl Br Br Br Br Br Br Sr Sr Sr Ba Sr Ba, ×8, 27.96, +8.0
Cl Cl Cl Cl Cl Cl Br Br Br Br Br Br Sr Sr Sr Ba Ba Sr Cl Cl Cl Cl Cl Cl Br Br Br Br Br Br Sr Sr Sr Ba Sr Ba, ×8, 28.01, +9.6
Cl Cl Cl Cl Cl Cl Br Br Br Br Br Br Sr Sr Sr Sr Ba Ba Cl Cl Cl Cl Br Cl Br Br Br Br Cl Br Sr Sr Sr Sr Ba Ba, ×8, 27.95, +11.7
Cl Cl Cl Cl Cl Cl Br Br Br Br Br Br Sr Ba Sr Sr Ba Sr Cl Cl Cl Cl Cl Cl Br Br Br Br Br Br Ba Sr Ba Sr Sr Sr, ×8, 27.96, +8.7
Cl Cl Cl Cl Br Cl Br Br Br Br Br Cl Sr Sr Sr Sr Ba Ba Cl Cl Cl Cl Cl Cl Br Br Br Br Br Br Sr Sr Sr Sr Ba Ba, Cm, ×4, 27.95, +11.1
Cl Cl Cl Cl Cl Cl Br Br Br Br Br Br Sr Sr Sr Sr Ba Sr Cl Cl Cl Cl Cl Cl Br Br Br Br Br Br Ba Ba Sr Sr Ba Sr, ×8, 27.92, +6.2
Cl Cl Cl Cl Cl Cl Br Br Br Br Br Br Ba Sr Sr Sr Sr Sr Cl Cl Cl Cl Cl Cl Br Br Br Br Br Br Ba Sr Ba Sr Sr Ba, Cm, ×4, 27.98, +9.1
Cl Cl Cl Cl Cl Cl Br Br Br Br Br Br Sr Sr Ba Sr Ba Ba Cl Cl Cl Cl Cl Cl Br Br Br Br Br Br Sr Sr Sr Sr Ba Sr, Cm, ×4, 27.95, +7.0
Cl Cl Cl Cl Cl Cl Cl Br Br Br Br Br Sr Ba Sr Sr Sr Ba Cl Cl Br Cl Cl Cl Br Br Br Br Br Br Sr Sr Sr Sr Ba Ba, Cm, ×4, 27.99, +11.8
Cl Cl Cl Cl Cl Cl Br Br Br Br Br Br Sr Sr Ba Sr Sr Ba Cl Cl Cl Cl Cl Cl Br Br Br Br Br Br Ba Sr Ba Sr Sr Sr, Cm, ×4, 28.02, +10.3
Cl Cl Cl Cl Cl Cl Br Br Br Br Br Br Ba Sr Sr Sr Ba Sr Cl Cl Cl Cl Cl Cl Br Br Br Br Br Br Sr Ba Sr Sr Sr Ba, P-1, ×4, 27.94, +6.9
Cl Cl Cl Cl Cl Cl Cl Br Br Br Br Br Ba Sr Sr Sr Ba Ba Cl Cl Cl Cl Br Cl Br Br Br Br Br Br Sr Ba Sr Sr Sr Sr, ×8, 28.02, +12.0
Cl Cl Cl Cl Cl Cl Br Br Br Br Br Br Sr Sr Sr Sr Ba Ba Br Cl Cl Cl Cl Cl Cl Br Br Br Br Br Sr Sr Sr Sr Ba Ba, Cm, ×4, 27.96, +11.1
Cl Cl Cl Cl Cl Cl Br Br Br Br Br Br Sr Ba Sr Ba Sr Ba Cl Cl Cl Cl Cl Cl Br Br Br Br Br Br Sr Sr Sr Sr Sr Ba, Cm, ×4, 27.95, +7.3
Cl Cl Cl Cl Cl Cl Br Br Br Br Br Br Sr Sr Sr Sr Sr Sr Cl Cl Cl Cl Cl Cl Br Br Br Br Br Br Ba Sr Sr Ba Ba Ba, ×8, 27.97, +8.7
Cl Cl Cl Cl Cl Cl Br Br Br Br Br Br Sr Sr Sr Sr Sr Ba Cl Cl Cl Cl Cl Cl Br Br Br Br Br Br Ba Sr Ba Ba Sr Sr, ×8, 28.00, +9.7
Cl Cl Cl Cl Cl Cl Br Br Br Br Br Br Ba Ba Sr Sr Sr Sr Cl Cl Cl Cl Cl Cl Br Br Br Br Br Br Ba Sr Sr Sr Sr Ba, ×8, 27.93, +7.1
Cl Cl Cl Cl Cl Cl Br Br Br Br Br Br Ba Sr Ba Sr Sr Sr Cl Cl Cl Cl Cl Cl Br Br Br Br Br Br Sr Ba Sr Sr Sr Ba, ×8, 27.96, +8.6
Cl Cl Cl Cl Cl Cl Br Br Br Br Br Br Sr Sr Sr Sr Ba Ba Cl Cl Cl Cl Cl Cl Br Br Br Br Br Br Sr Sr Sr Sr Ba Ba, P21/m, ×1, 27.89, +4.0
Cl Cl Cl Cl Br Cl Br Br Br Br Br Br Sr Sr Sr Sr Ba Sr Cl Cl Cl Cl Cl Cl Br Br Cl Br Br Br Ba Sr Sr Sr Ba Ba, Cm, ×4, 27.97, +10.6
Cl Cl Cl Cl Cl Cl Br Br Br Br Br Br Sr Sr Ba Sr Sr Ba Cl Cl Cl Cl Cl Cl Br Br Br Br Br Br Sr Sr Sr Ba Ba Sr, P-1, ×4, 28.01, +9.7
Cl Cl Cl Cl Cl Cl Br Br Br Br Br Br Sr Sr Sr Sr Ba Ba Cl Cl Cl Cl Br Cl Cl Br Br Br Br Br Sr Sr Sr Sr Ba Ba, ×8, 27.96, +9.7
Cl Cl Cl Cl Cl Cl Br Br Br Br Cl Br Sr Sr Sr Sr Ba Ba Br Cl Cl Cl Cl Cl Br Br Br Br Br Br Sr Sr Sr Sr Ba Ba, Cm, ×4, 27.96, +12.7
Cl Cl Cl Cl Cl Cl Br Br Br Br Br Br Sr Sr Sr Ba Sr Sr Cl Cl Cl Cl Cl Cl Br Br Br Br Br Br Sr Ba Sr Sr Ba Ba, ×8, 27.96, +8.2
Cl Cl Br Cl Cl Cl Cl Br Br Br Br Br Sr Sr Sr Sr Ba Ba Cl Cl Cl Cl Cl Cl Br Br Br Br Br Br Sr Sr Sr Sr Ba Ba, Cm, ×4, 27.96, +9.6
Cl Cl Cl Cl Cl Cl Br Br Br Br Br Br Sr Sr Sr Sr Ba Ba Cl Cl Cl Cl Cl Cl Br Br Br Br Br Br Sr Sr Sr Ba Sr Ba, Cm, ×4, 27.94, +6.5
Cl Cl Cl Cl Cl Cl Br Br Br Br Br Br Sr Sr Ba Sr Sr Sr Cl Cl Cl Cl Cl Cl Br Br Br Br Br Br Ba Sr Sr Ba Ba Sr, ×8, 28.00, +10.0
Cl Cl Cl Cl Cl Cl Br Br Br Br Br Br Ba Sr Sr Sr Ba Sr Cl Cl Cl Cl Br Cl Cl Br Br Br Br Br Sr Ba Sr Sr Ba Sr, ×8, 28.00, +11.7
Cl Cl Cl Cl Cl Cl Br Br Br Br Br Br Ba Ba Sr Sr Ba Sr Cl Cl Cl Cl Cl Cl Br Br Br Br Br Br Sr Sr Ba Sr Sr Sr, ×8, 27.96, +8.6
Cl Cl Cl Cl Br Cl Br Br Br Br Br Br Sr Sr Sr Sr Ba Ba Cl Cl Cl Cl Cl Cl Br Br Cl Br Br Br Sr Sr Sr Sr Ba Ba, Cm, ×4, 27.96, +9.7
Cl Br Cl Cl Cl Cl Br Br Br Br Br Br Sr Sr Sr Sr Ba Ba Cl Cl Cl Cl Cl Cl Br Br Cl Br Br Br Sr Sr Sr Sr Ba Ba, Cm, ×4, 27.95, +10.5
Cl Cl Cl Cl Cl Cl Br Br Br Br Br Br Sr Sr Sr Sr Ba Ba Cl Cl Cl Br Cl Cl Cl Br Br Br Br Br Sr Sr Sr Sr Ba Ba, Cm, ×4, 27.97, +11.9
Cl Cl Cl Cl Cl Cl Br Br Br Br Br Br Ba Ba Sr Sr Sr Ba Cl Cl Cl Cl Cl Cl Br Br Br Br Br Br Sr Ba Sr Sr Sr Sr, Cm, ×4, 27.93, +7.3
Cl Cl Cl Cl Cl Cl Br Br Br Br Br Br Sr Sr Sr Sr Sr Ba Cl Cl Cl Cl Cl Cl Br Br Br Br Br Br Sr Ba Sr Ba Ba Sr, ×8, 27.97, +8.6
Cl Cl Cl Cl Cl Cl Br Br Br Br Br Br Ba Ba Sr Sr Sr Sr Cl Cl Cl Cl Cl Cl Br Br Br Br Br Br Ba Ba Sr Sr Sr Sr, P21/m, ×1, 27.92, +6.9
Cl Cl Cl Cl Br Cl Br Br Br Br Br Br Sr Sr Sr Sr Ba Ba Cl Cl Cl Cl Cl Cl Br Cl Br Br Br Br Sr Sr Sr Sr Ba Ba, ×8, 27.96, +11.6
Cl Cl Br Cl Cl Cl Br Br Br Br Br Br Ba Sr Sr Sr Sr Sr Cl Cl Cl Cl Cl Cl Br Br Cl Br Br Br Ba Sr Sr Sr Ba Ba, ×8, 28.04, +12.0
Br Cl Cl Cl Cl Cl Br Br Br Br Br Br Sr Sr Sr Sr Ba Ba Cl Cl Cl Cl Cl Cl Br Br Br Br Br Cl Sr Sr Sr Sr Ba Ba, ×8, 27.95, +12.6
Cl Cl Cl Cl Cl Cl Br Br Br Br Br Br Sr Sr Sr Ba Sr Ba Cl Cl Cl Cl Cl Cl Br Br Br Br Br Br Sr Sr Ba Sr Ba Sr, P-1, ×4, 27.99, +9.0
Cl Cl Cl Cl Cl Cl Br Br Br Br Br Br Ba Sr Sr Sr Sr Ba Cl Cl Cl Cl Cl Cl Br Br Br Br Br Br Ba Sr Sr Sr Sr Ba, Pm, ×2, 27.93, +6.2
Cl Cl Cl Cl Cl Cl Br Br Br Br Br Br Sr Sr Sr Ba Ba Ba Cl Cl Cl Cl Cl Cl Br Br Br Br Br Br Ba Sr Sr Sr Sr Sr, ×8, 27.97, +8.4
Cl Cl Cl Cl Cl Cl Br Br Br Br Br Br Ba Ba Sr Ba Ba Sr Cl Cl Cl Cl Cl Cl Br Br Br Br Br Br Sr Sr Sr Sr Sr Sr, ×8, 27.98, +9.0
Cl Cl Cl Cl Cl Cl Br Br Br Br Br Br Sr Sr Sr Ba Ba Sr Cl Cl Cl Cl Cl Cl Br Br Br Br Br Br Sr Sr Sr Ba Ba Sr, Pm, ×2, 28.00, +9.3
Cl Cl Cl Cl Cl Cl Br Br Br Br Br Br Sr Sr Sr Sr Sr Ba Cl Cl Cl Cl Cl Cl Br Br Br Br Br Br Sr Sr Ba Ba Sr Ba, ×8, 27.98, +8.6
Cl Cl Cl Cl Cl Cl Br Br Br Br Br Br Sr Ba Sr Sr Ba Ba Cl Cl Cl Cl Cl Cl Br Br Br Br Br Br Sr Ba Sr Sr Sr Sr, ×8, 27.94, +7.1
Cl Cl Cl Cl Cl Cl Br Br Br Br Br Br Sr Sr Sr Ba Ba Ba Cl Cl Cl Cl Cl Cl Br Br Br Br Br Br Sr Ba Sr Sr Sr Sr, ×8, 27.97, +8.5
Cl Cl Cl Cl Cl Cl Br Br Br Br Br Br Ba Sr Sr Sr Ba Sr Cl Cl Cl Cl Cl Cl Br Br Br Br Br Br Ba Ba Sr Sr Sr Sr, Cm, ×4, 27.93, +7.2
Cl Cl Cl Cl Cl Cl Br Br Br Br Br Br Sr Sr Sr Sr Ba Ba Cl Cl Cl Cl Cl Cl Br Br Br Br Br Br Ba Sr Sr Sr Sr Ba, ×8, 27.92, +5.7
Cl Cl Cl Cl Cl Cl Br Br Br Br Br Br Sr Sr Sr Sr Ba Sr Cl Cl Cl Cl Cl Cl Br Br Br Br Br Br Sr Sr Sr Ba Ba Ba, ×8, 27.95, +7.0
Cl Cl Cl Br Cl Cl Br Br Br Br Br Br Sr Sr Sr Sr Ba Ba Cl Cl Cl Cl Cl Cl Br Br Cl Br Br Br Sr Sr Sr Sr Ba Ba, ×8, 27.97, +12.2
Cl Cl Cl Cl Cl Cl Br Br Br Br Br Br Sr Ba Sr Sr Sr Ba Cl Cl Cl Cl Cl Cl Br Br Br Br Br Br Sr Ba Sr Sr Sr Ba, Pm, ×2, 27.91, +6.5
Cl Cl Cl Cl Cl Cl Br Br Br Br Br Br Sr Sr Sr Ba Sr Sr Cl Cl Cl Cl Cl Cl Br Br Br Br Br Br Sr Ba Ba Sr Ba Sr, ×8, 27.99, +9.9
Cl Cl Cl Cl Cl Cl Br Br Br Br Br Br Ba Ba Sr Ba Sr Sr Cl Cl Cl Cl Cl Cl Br Br Br Br Br Br Sr Sr Ba Sr Sr Sr, ×8, 27.99, +9.9
Cl Cl Cl Cl Cl Br Br Br Br Br Br Br Sr Sr Sr Sr Ba Ba Cl Cl Cl Cl Cl Cl Br Br Cl Br Br Br Sr Sr Sr Sr Ba Ba, Cm, ×4, 27.97, +11.7
Cl Cl Cl Cl Cl Cl Br Br Br Br Br Br Sr Ba Sr Sr Sr Sr Cl Cl Cl Cl Cl Cl Br Br Br Br Br Br Ba Sr Sr Sr Ba Ba, ×8, 27.94, +7.0
Cl Cl Cl Cl Cl Cl Br Br Br Br Br Br Sr Sr Sr Ba Sr Sr Cl Cl Cl Cl Cl Cl Br Br Br Br Br Br Sr Sr Ba Ba Ba Sr, ×8, 28.04, +10.9
Cl Cl Cl Cl Cl Cl Br Br Br Br Br Br Ba Sr Ba Sr Ba Sr Cl Cl Cl Cl Cl Cl Br Br Br Br Br Br Ba Sr Sr Sr Sr Sr, ×8, 27.96, +8.7
Cl Cl Cl Cl Cl Cl Br Br Br Br Br Br Sr Ba Sr Ba Sr Sr Cl Cl Cl Cl Cl Cl Br Br Br Br Br Br Sr Ba Sr Ba Sr Sr, Pm, ×2, 28.00, +10.3
Cl Cl Cl Cl Br Cl Br Br Br Br Br Br Sr Sr Sr Sr Ba Ba Cl Cl Cl Cl Cl Cl Br Br Br Cl Br Br Sr Sr Sr Sr Ba Ba, Cm, ×4, 27.96, +11.3
Cl Cl Cl Cl Cl Cl Br Br Br Br Br Br Sr Ba Sr Sr Sr Sr Cl Cl Cl Cl Cl Cl Br Br Br Br Br Br Sr Sr Ba Ba Ba Sr, ×8, 28.00, +9.9
Cl Cl Cl Cl Cl Cl Br Br Br Br Br Br Ba Sr Ba Sr Sr Sr Cl Cl Cl Cl Cl Cl Br Br Br Br Br Br Sr Sr Ba Sr Ba Sr, ×8, 28.00, +9.9
Cl Cl Cl Cl Cl Cl Br Br Br Br Br Br Sr Ba Ba Sr Sr Sr Cl Cl Cl Cl Cl Cl Br Br Br Br Br Br Ba Sr Sr Sr Sr Ba, ×8, 27.96, +8.6
Cl Cl Cl Cl Cl Cl Br Br Cl Br Br Br Sr Sr Sr Sr Ba Ba Br Cl Cl Cl Cl Cl Br Br Br Br Br Br Sr Sr Sr Sr Ba Ba, ×8, 27.97, +11.3
Cl Cl Cl Cl Cl Cl Br Br Br Br Br Br Ba Sr Sr Sr Ba Sr Cl Cl Cl Cl Cl Cl Br Br Br Br Br Br Ba Sr Sr Ba Sr Sr, Cm, ×4, 27.96, +8.8
Cl Cl Cl Cl Cl Cl Br Br Br Br Br Br Sr Sr Sr Sr Ba Sr Cl Cl Cl Cl Cl Cl Br Br Br Br Br Br Sr Ba Sr Ba Sr Ba, ×8, 27.96, +8.1
Cl Cl Cl Cl Cl Cl Br Br Br Br Br Br Sr Sr Ba Ba Sr Sr Cl Cl Cl Cl Cl Cl Br Br Br Br Br Br Sr Sr Ba Sr Ba Sr, Cm, ×4, 28.03, +10.6
Cl Cl Cl Cl Cl Cl Br Br Br Br Br Br Ba Sr Sr Sr Ba Ba Cl Cl Cl Cl Cl Cl Br Br Br Br Br Br Sr Sr Sr Sr Ba Sr, Cm, ×4, 27.91, +5.8
Cl Cl Cl Cl Cl Cl Br Br Br Br Br Br Ba Sr Sr Sr Sr Ba Cl Cl Cl Cl Cl Cl Br Br Br Br Br Br Ba Sr Ba Sr Sr Sr, Cm, ×4, 27.97, +8.7
Cl Cl Cl Cl Cl Cl Br Br Br Br Br Br Sr Sr Sr Sr Sr Ba Cl Cl Cl Cl Cl Cl Br Br Br Br Br Br Ba Ba Sr Ba Sr Sr, ×8, 27.96, +8.5
Cl Cl Cl Cl Cl Cl Br Br Br Br Br Br Ba Sr Sr Sr Sr Ba Cl Cl Cl Cl Cl Cl Br Br Br Br Br Br Sr Sr Sr Ba Sr Ba, ×8, 27.95, +7.4
Cl Cl Cl Cl Cl Cl Br Br Br Br Br Br Sr Ba Sr Sr Sr Ba Cl Cl Cl Cl Cl Cl Br Br Br Br Br Br Sr Sr Sr Sr Ba Ba, Cm, ×4, 27.91, +5.6
Cl Cl Cl Cl Cl Cl Br Br Br Br Br Br Ba Sr Sr Sr Ba Sr Cl Cl Cl Cl Cl Cl Br Br Br Br Br Br Sr Sr Ba Ba Sr Sr, ×8, 27.99, +9.7
Cl Cl Cl Cl Cl Cl Br Br Br Br Br Br Sr Sr Ba Ba Ba Sr Cl Cl Cl Cl Cl Cl Br Br Br Br Br Br Sr Sr Ba Sr Sr Sr, Cm, ×4, 28.04, +10.8
Cl Cl Br Cl Cl Cl Br Br Cl Br Br Br Ba Sr Sr Sr Sr Ba Cl Cl Cl Cl Cl Cl Br Br Br Br Br Br Sr Ba Sr Sr Ba Sr, ×8, 28.01, +11.7
Cl Cl Cl Cl Cl Cl Br Cl Br Br Br Br Sr Sr Sr Sr Ba Ba Br Cl Cl Cl Cl Cl Br Br Br Br Br Br Sr Sr Sr Sr Ba Ba, Cm, ×4, 27.96, +12.4
Cl Cl Cl Cl Cl Cl Br Br Br Br Br Br Ba Sr Sr Sr Sr Sr Cl Cl Cl Cl Cl Cl Br Br Br Br Br Br Ba Sr Sr Ba Ba Sr, Cm, ×4, 27.97, +9.1
Cl Cl Cl Cl Cl Cl Br Br Br Br Br Br Ba Ba Sr Ba Sr Sr Cl Cl Cl Cl Cl Cl Br Br Br Br Br Br Ba Sr Sr Sr Sr Sr, Cm, ×4, 27.96, +8.7
Cl Cl Cl Cl Cl Cl Br Br Br Br Cl Br Sr Ba Sr Sr Ba Ba Cl Cl Cl Cl Br Cl Br Br Br Br Br Br Sr Sr Sr Sr Ba Sr, ×8, 27.98, +12.7
Cl Cl Cl Cl Cl Cl Br Br Br Br Br Br Sr Sr Ba Sr Sr Sr Cl Cl Cl Cl Cl Cl Br Br Br Br Br Br Sr Ba Sr Sr Ba Ba, ×8, 27.96, +8.3
Cl Cl Cl Cl Br Cl Cl Br Br Br Br Br Ba Sr Sr Sr Ba Sr Cl Cl Cl Cl Cl Cl Br Br Br Br Br Br Sr Sr Sr Sr Ba Ba, ×8, 27.98, +11.0
Cl Cl Cl Cl Cl Cl Br Br Br Br Br Br Sr Ba Sr Ba Ba Sr Cl Cl Cl Cl Cl Cl Br Br Br Br Br Br Sr Sr Sr Sr Ba Sr, Cm, ×4, 27.96, +7.9
Cl Cl Cl Cl Cl Cl Br Br Br Cl Br Br Sr Sr Sr Sr Ba Ba Br Cl Cl Cl Cl Cl Br Br Br Br Br Br Sr Ba Sr Sr Sr Ba, ×8, 28.00, +12.6
Cl Cl Cl Cl Cl Cl Br Br Br Br Br Br Ba Sr Sr Sr Sr Ba Cl Cl Cl Cl Cl Cl Br Br Br Br Br Br Sr Ba Sr Sr Ba Sr, P-1, ×4, 27.94, +7.1
Cl Cl Cl Cl Cl Cl Br Br Br Br Br Br Ba Sr Ba Ba Ba Sr Cl Cl Cl Cl Cl Cl Br Br Br Br Br Br Sr Sr Sr Sr Sr Sr, ×8, 28.00, +9.9
Cl Cl Cl Cl Cl Cl Br Br Br Br Br Br Ba Ba Sr Sr Sr Sr Cl Cl Cl Cl Cl Cl Br Br Br Br Br Br Sr Sr Sr Ba Sr Ba, ×8, 27.96, +8.4
Cl Cl Cl Cl Cl Cl Br Br Br Br Br Br Ba Sr Sr Sr Sr Ba Cl Cl Cl Cl Br Cl Br Br Cl Br Br Br Sr Ba Sr Sr Sr Ba, ×8, 27.99, +11.6
Cl Cl Cl Cl Cl Cl Br Br Br Br Br Br Ba Ba Sr Sr Sr Sr Cl Cl Cl Cl Cl Cl Br Br Br Br Br Br Ba Sr Ba Sr Sr Sr, ×8, 27.96, +8.6
Cl Cl Cl Cl Cl Cl Br Br Br Br Br Br Sr Ba Ba Ba Sr Sr Cl Cl Cl Cl Cl Cl Br Br Br Br Br Br Sr Sr Sr Sr Sr Ba, ×8, 27.99, +9.7
Cl Cl Cl Cl Cl Cl Br Br Br Br Br Br Sr Ba Sr Ba Ba Sr Cl Cl Cl Cl Cl Cl Br Br Br Br Br Br Sr Sr Sr Ba Sr Sr, Cm, ×4, 28.01, +10.4
Cl Cl Cl Cl Cl Cl Br Br Br Br Br Br Ba Sr Sr Ba Ba Sr Cl Cl Cl Cl Cl Cl Br Br Br Br Br Br Sr Sr Sr Sr Ba Sr, ×8, 27.95, +7.8
Cl Cl Cl Cl Cl Cl Br Br Br Br Br Br Sr Sr Sr Sr Sr Ba Cl Cl Br Cl Cl Cl Cl Br Br Br Br Br Ba Ba Sr Sr Sr Ba, ×8, 27.98, +12.1

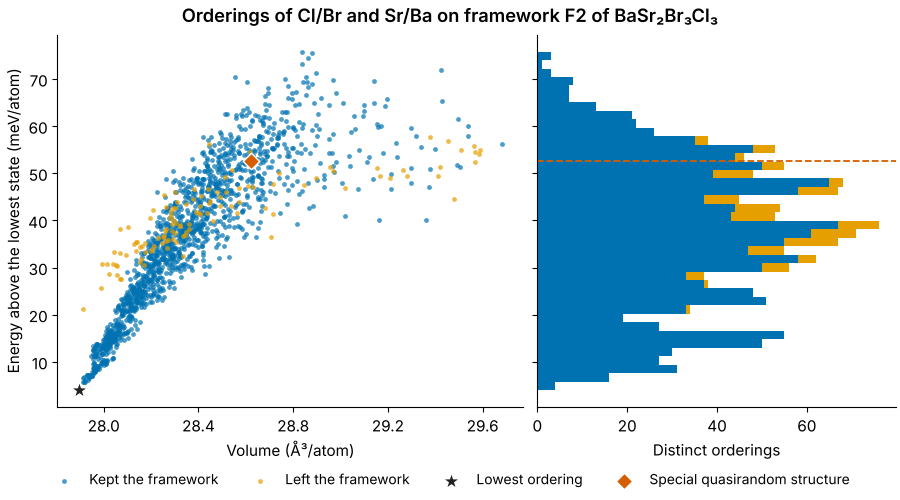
A sample of 1,492 orderings of Cl/Br and Sr/Ba in the 36-atom cell of framework F2, weighted towards low energies, lies from +4.0 to +75.8 meV/atom once relaxed. The special quasirandom structure lies at +52.6. In 119 the atoms left the framework.
